# The search for the structures of V2CrGeF20

The nominal charges in V2CrGeF20 are V +5, Cr +6, Ge +4 and F -1. A search relaxed 36045 starts, in cells of up to 48 atoms, and found 3236 distinct states, numbered from the lowest. These energies come from a learned interatomic potential, not from DFT, and are for static structures at zero pressure. They are in meV per atom above the lowest state. A structure is given by its space group, its conventional cell in Å and degrees, and one atom of each site, with its Wyckoff position and fractional coordinates. Wave vectors and meshes refer to the primitive cell that was calculated, which isn't always the one printed. An atom's neighbours are those within 1.2 times the distance of its nearest, with each distance scaled by the two atoms' covalent radii, and any within the sum of those radii.

## The course of the search

Of the states, 156 lie within 5 meV/atom of the lowest, 372 within 10, 991 within 25, 1959 within 50 and 2598 within 100. After the first search, 3 more lineages each began from starts of their own, and then all were merged. Before the merger the first search ended at +12.8 meV/atom, and the others at 0.0, +12.8 and +10.7. No start reached the lowest state directly: it came from changing or reordering another, so a lower state may well exist. Within 50 meV/atom of it, starts reached 1948 states, 1347 of them only once and 167 twice. By the Chao1 estimate about 5396 more in that range were missed.

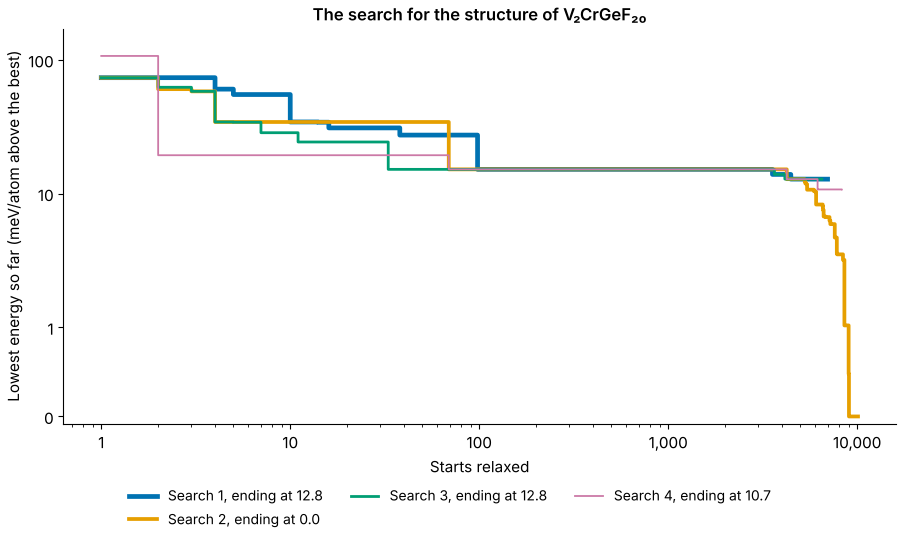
The lowest energy against the number of starts in 4 independent searches, which ended at 12.8, 0.0, 12.8 and 10.7 meV/atom above the lowest state. They were then merged, and 3,960 more starts, not shown, found nothing lower. The energy axis is linear up to 1 meV/atom and logarithmic above.

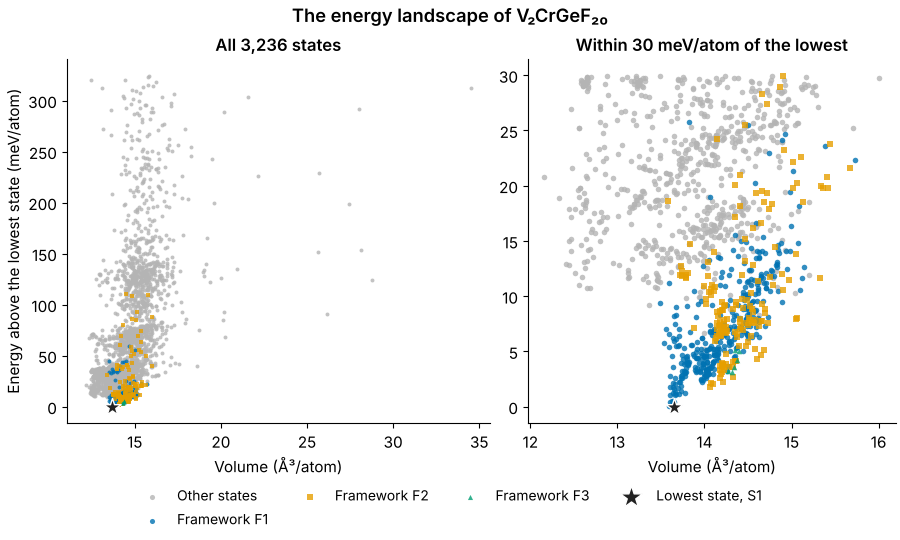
The energy and volume of the 3,236 states that the search relaxed fully, of which 1,202 lie within 30 meV/atom of the lowest. The lowest, S1, has space group P1 and 13.65 Å³/atom. Only the lower starts were followed to the end, so high states are under-counted. A framework's colour marks any state that loosely matches its geometry, in a cell of any size.

## The low-lying structures

S1, with 48 atoms in the cell that was calculated:
P1; a 5.338, b 9.444, c 14.244, α 106.8, β 93.7, γ 105.3
V 0.677 0.039 0.729
V 0.698 0.042 0.110
V 0.396 0.489 0.757
V 0.202 0.995 0.284
Cr 0.462 0.492 0.104
Cr 0.413 0.588 0.434
Ge 0.047 0.817 0.578
Ge 0.941 0.516 0.943
F 0.586 0.856 0.031
F 0.224 0.582 0.041
F 0.740 0.586 0.035
F 0.929 0.110 0.045
F 0.461 0.107 0.066
F 0.855 0.338 0.961
F 0.216 0.667 0.540
F 0.503 0.773 0.434
F 0.134 0.523 0.351
F 0.730 0.664 0.537
F 0.875 0.965 0.617
F 0.594 0.520 0.347
F 0.370 0.348 0.994
F 0.481 0.095 0.810
F 0.216 0.415 0.161
F 0.744 0.196 0.686
F 0.555 0.673 0.185
F 0.955 0.093 0.809
F 0.682 0.425 0.156
F 0.056 0.798 0.694
F 0.650 0.442 0.845
F 0.810 0.194 0.219
F 0.446 0.956 0.190
F 0.140 0.441 0.849
F 0.023 0.690 0.922
F 0.947 0.958 0.167
F 0.800 0.323 0.433
F 0.799 0.285 0.522
F 0.040 0.838 0.463
F 0.354 0.439 0.481
F 0.584 0.847 0.719
F 0.369 0.968 0.619
F 0.102 0.796 0.251
F 0.497 0.666 0.845
F 0.964 0.028 0.354
F 0.629 0.519 0.685
F 0.308 0.180 0.276
F 0.294 0.289 0.710
F 0.437 0.024 0.379
F 0.155 0.518 0.689
V has 6 F at 1.68–2.02 Å; Cr has 6 F at 1.68–2.00 Å; Ge has 6 F at 1.70–1.85 Å.
Volume 13.65 Å³/atom. Energy 0.0 meV/atom.
By those neighbours, the V polyhedra share corners with one another and form isolated groups and chains; no two Cr share an anion; no two Ge share an anion. All the bonds between cations and anions together form isolated groups and chains.

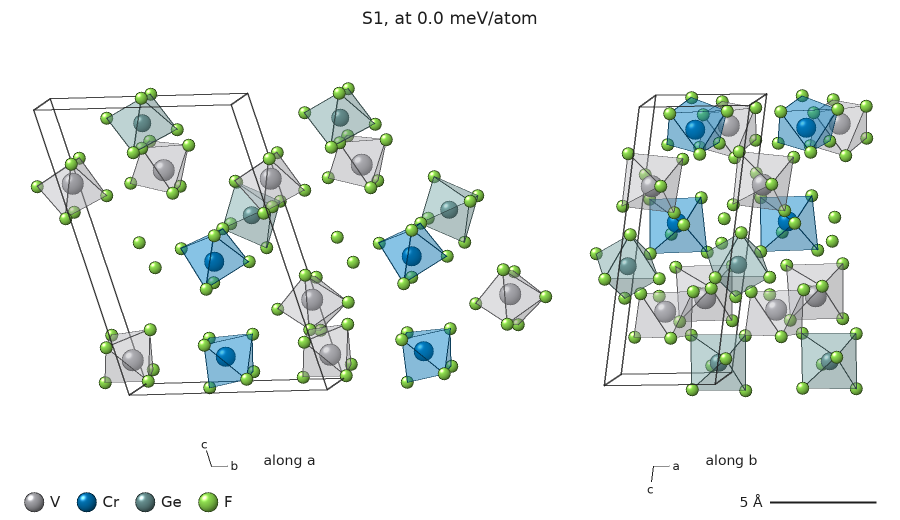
S1, at 0.0 meV/atom, seen along a (left) and along b (right), with its conventional cell outlined. Polyhedra are drawn round V, Cr and Ge.

S2, with 48 atoms in the cell that was calculated:
P1; a 5.329, b 9.461, c 14.207, α 107.1, β 93.9, γ 105.1
V 0.678 0.041 0.728
V 0.400 0.493 0.756
V 0.204 0.996 0.283
V 0.408 0.581 0.429
Cr 0.467 0.489 0.104
Cr 0.699 0.039 0.110
Ge 0.047 0.820 0.577
Ge 0.946 0.518 0.943
F 0.585 0.854 0.034
F 0.228 0.581 0.042
F 0.743 0.585 0.036
F 0.913 0.106 0.039
F 0.461 0.104 0.066
F 0.859 0.339 0.958
F 0.216 0.669 0.538
F 0.495 0.766 0.425
F 0.122 0.514 0.349
F 0.726 0.668 0.536
F 0.876 0.968 0.616
F 0.597 0.513 0.347
F 0.373 0.347 0.993
F 0.481 0.097 0.810
F 0.223 0.412 0.161
F 0.744 0.198 0.686
F 0.560 0.670 0.186
F 0.957 0.096 0.809
F 0.689 0.423 0.155
F 0.058 0.801 0.693
F 0.655 0.446 0.844
F 0.817 0.191 0.217
F 0.458 0.957 0.193
F 0.146 0.446 0.849
F 0.029 0.693 0.925
F 0.965 0.960 0.162
F 0.798 0.319 0.435
F 0.804 0.281 0.523
F 0.034 0.836 0.460
F 0.353 0.437 0.482
F 0.586 0.849 0.717
F 0.368 0.969 0.617
F 0.105 0.796 0.249
F 0.502 0.670 0.845
F 0.958 0.027 0.348
F 0.633 0.523 0.684
F 0.316 0.183 0.278
F 0.297 0.294 0.708
F 0.430 0.025 0.382
F 0.158 0.523 0.689
V has 6 F at 1.68–2.03 Å; Cr has 6 F at 1.68–2.00 Å; Ge has 6 F at 1.70–1.85 Å.
Volume 13.60 Å³/atom. Energy +0.1 meV/atom.
By those neighbours, no two V share an anion; no two Cr share an anion; no two Ge share an anion. All the bonds between cations and anions together form isolated groups and chains.

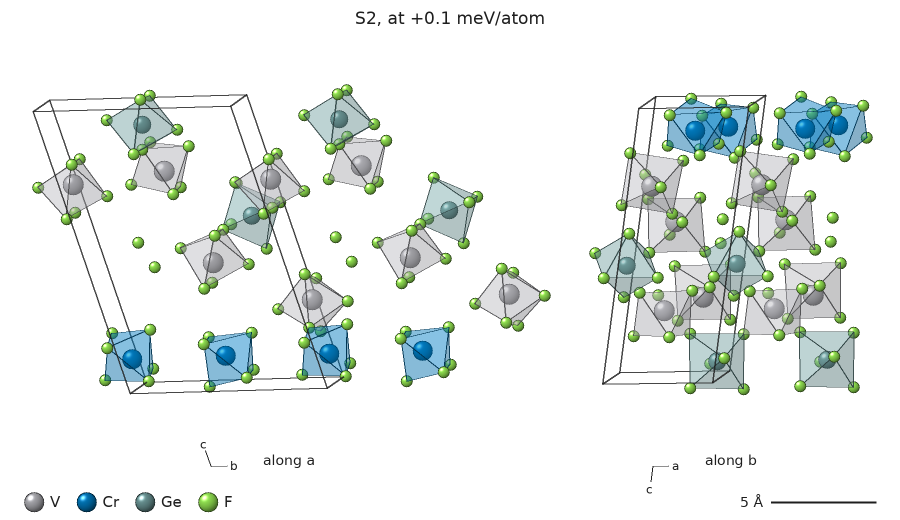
S2, at +0.1 meV/atom, seen along a (left) and along b (right), with its conventional cell outlined. Polyhedra are drawn round V, Cr and Ge.

S3, with 48 atoms in the cell that was calculated:
P1; a 5.329, b 9.462, c 14.207, α 107.3, β 94.0, γ 104.8
V 0.678 0.044 0.731
V 0.461 0.485 0.107
V 0.396 0.495 0.757
V 0.201 0.996 0.284
Cr 0.692 0.036 0.111
Cr 0.413 0.589 0.434
Ge 0.048 0.822 0.579
Ge 0.943 0.521 0.945
F 0.581 0.852 0.034
F 0.230 0.583 0.044
F 0.739 0.587 0.039
F 0.905 0.103 0.039
F 0.454 0.101 0.067
F 0.860 0.343 0.960
F 0.218 0.672 0.540
F 0.499 0.771 0.431
F 0.131 0.521 0.350
F 0.732 0.668 0.537
F 0.874 0.969 0.618
F 0.591 0.517 0.347
F 0.371 0.346 0.992
F 0.482 0.101 0.813
F 0.209 0.408 0.158
F 0.743 0.200 0.689
F 0.552 0.668 0.192
F 0.958 0.098 0.811
F 0.690 0.420 0.155
F 0.059 0.804 0.695
F 0.653 0.451 0.847
F 0.810 0.189 0.217
F 0.453 0.955 0.194
F 0.141 0.451 0.850
F 0.025 0.698 0.930
F 0.961 0.958 0.163
F 0.801 0.324 0.436
F 0.806 0.282 0.523
F 0.037 0.840 0.463
F 0.357 0.443 0.482
F 0.587 0.852 0.720
F 0.368 0.972 0.620
F 0.103 0.797 0.251
F 0.496 0.674 0.846
F 0.957 0.029 0.350
F 0.629 0.523 0.685
F 0.311 0.182 0.278
F 0.295 0.296 0.711
F 0.430 0.026 0.382
F 0.155 0.523 0.688
V has 6 F at 1.68–2.03 Å; Cr has 6 F at 1.68–1.99 Å; Ge has 6 F at 1.70–1.85 Å.
Volume 13.60 Å³/atom. Energy +0.4 meV/atom.
By those neighbours, no two V share an anion; no two Cr share an anion; no two Ge share an anion. All the bonds between cations and anions together form isolated groups and chains.

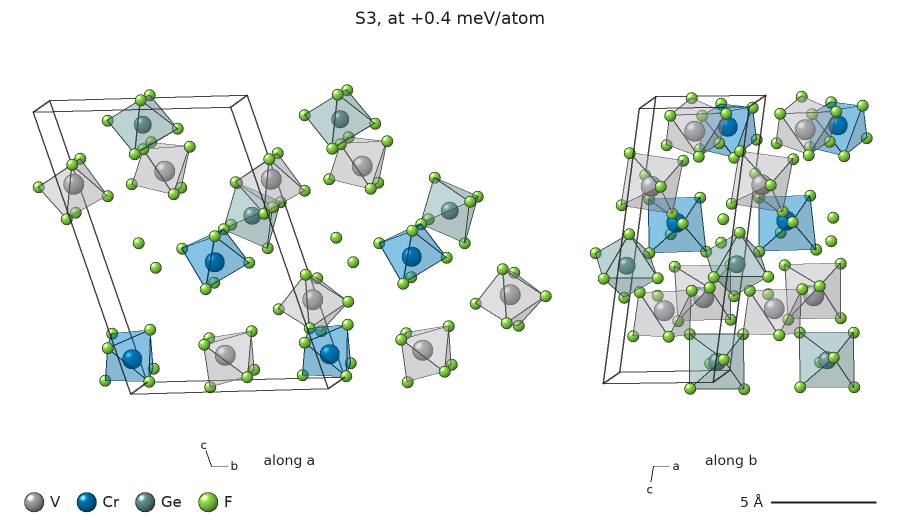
S3, at +0.4 meV/atom, seen along a (left) and along b (right), with its conventional cell outlined. Polyhedra are drawn round V, Cr and Ge.

S4, with 48 atoms in the cell that was calculated:
P1; a 5.340, b 9.461, c 14.210, α 106.9, β 93.7, γ 105.2
V 0.679 0.042 0.731
V 0.462 0.492 0.106
V 0.697 0.043 0.109
V 0.203 0.997 0.284
Cr 0.396 0.489 0.759
Cr 0.417 0.592 0.434
Ge 0.050 0.820 0.580
Ge 0.942 0.518 0.942
F 0.586 0.858 0.029
F 0.230 0.585 0.040
F 0.739 0.588 0.036
F 0.928 0.110 0.044
F 0.461 0.108 0.065
F 0.859 0.343 0.964
F 0.222 0.672 0.541
F 0.507 0.776 0.434
F 0.136 0.528 0.352
F 0.735 0.667 0.537
F 0.876 0.967 0.619
F 0.594 0.522 0.347
F 0.370 0.348 0.994
F 0.485 0.099 0.813
F 0.210 0.419 0.160
F 0.747 0.198 0.688
F 0.554 0.677 0.188
F 0.959 0.096 0.811
F 0.689 0.429 0.156
F 0.058 0.800 0.695
F 0.654 0.443 0.845
F 0.809 0.195 0.219
F 0.446 0.957 0.189
F 0.135 0.443 0.848
F 0.023 0.693 0.923
F 0.946 0.958 0.166
F 0.802 0.326 0.434
F 0.799 0.288 0.523
F 0.046 0.843 0.465
F 0.358 0.443 0.481
F 0.587 0.850 0.722
F 0.370 0.971 0.621
F 0.103 0.799 0.251
F 0.494 0.664 0.846
F 0.967 0.031 0.354
F 0.624 0.521 0.684
F 0.307 0.182 0.275
F 0.297 0.294 0.712
F 0.439 0.027 0.379
F 0.163 0.520 0.687
V has 6 F at 1.68–2.02 Å; Cr has 6 F at 1.68–2.00 Å; Ge has 6 F at 1.70–1.85 Å.
Volume 13.65 Å³/atom. Energy +0.5 meV/atom.
By those neighbours, the V polyhedra share corners with one another and form isolated groups and chains; no two Cr share an anion; no two Ge share an anion. All the bonds between cations and anions together form isolated groups and chains.

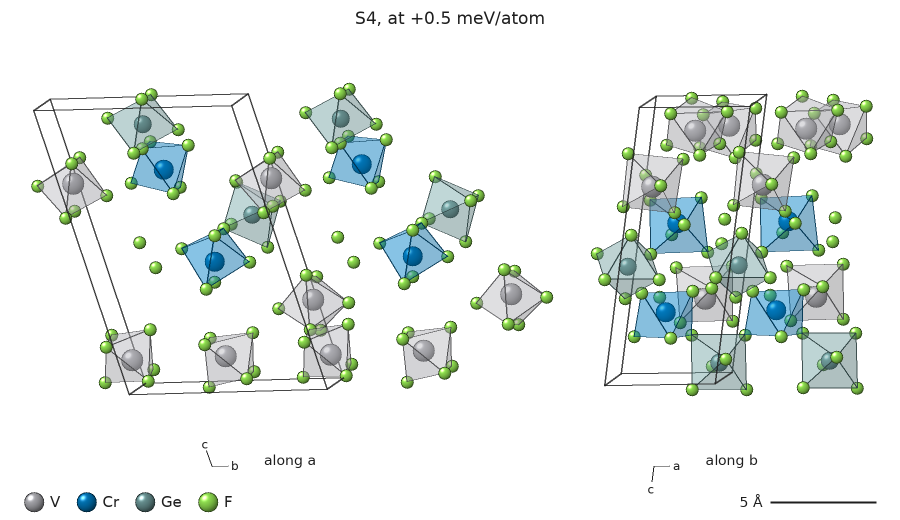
S4, at +0.5 meV/atom, seen along a (left) and along b (right), with its conventional cell outlined. Polyhedra are drawn round V, Cr and Ge.

S5, with 48 atoms in the cell that was calculated:
P1; a 5.340, b 9.450, c 14.205, α 106.8, β 93.6, γ 105.4
V 0.675 0.037 0.729
V 0.700 0.046 0.109
V 0.201 0.995 0.282
V 0.407 0.581 0.430
Cr 0.465 0.497 0.103
Cr 0.395 0.485 0.758
Ge 0.045 0.816 0.578
Ge 0.941 0.515 0.940
F 0.587 0.862 0.027
F 0.225 0.584 0.039
F 0.739 0.588 0.032
F 0.935 0.116 0.045
F 0.467 0.114 0.065
F 0.855 0.340 0.962
F 0.215 0.666 0.539
F 0.498 0.768 0.428
F 0.123 0.518 0.351
F 0.725 0.664 0.536
F 0.874 0.964 0.618
F 0.595 0.515 0.347
F 0.370 0.351 0.995
F 0.479 0.093 0.811
F 0.222 0.424 0.163
F 0.743 0.193 0.687
F 0.559 0.680 0.182
F 0.953 0.091 0.810
F 0.687 0.433 0.157
F 0.053 0.795 0.694
F 0.653 0.437 0.842
F 0.810 0.196 0.220
F 0.444 0.957 0.187
F 0.136 0.437 0.848
F 0.024 0.688 0.918
F 0.944 0.959 0.166
F 0.794 0.319 0.434
F 0.793 0.283 0.523
F 0.038 0.836 0.462
F 0.349 0.434 0.481
F 0.582 0.845 0.720
F 0.366 0.966 0.619
F 0.101 0.796 0.248
F 0.495 0.659 0.846
F 0.964 0.027 0.353
F 0.622 0.518 0.683
F 0.306 0.181 0.275
F 0.294 0.289 0.710
F 0.437 0.023 0.377
F 0.161 0.517 0.687
V has 6 F at 1.68–2.02 Å; Cr has 6 F at 1.68–2.00 Å; Ge has 6 F at 1.70–1.85 Å.
Volume 13.62 Å³/atom. Energy +0.5 meV/atom.
By those neighbours, the V polyhedra share corners with one another and form isolated groups and chains; no two Cr share an anion; no two Ge share an anion. All the bonds between cations and anions together form isolated groups and chains.

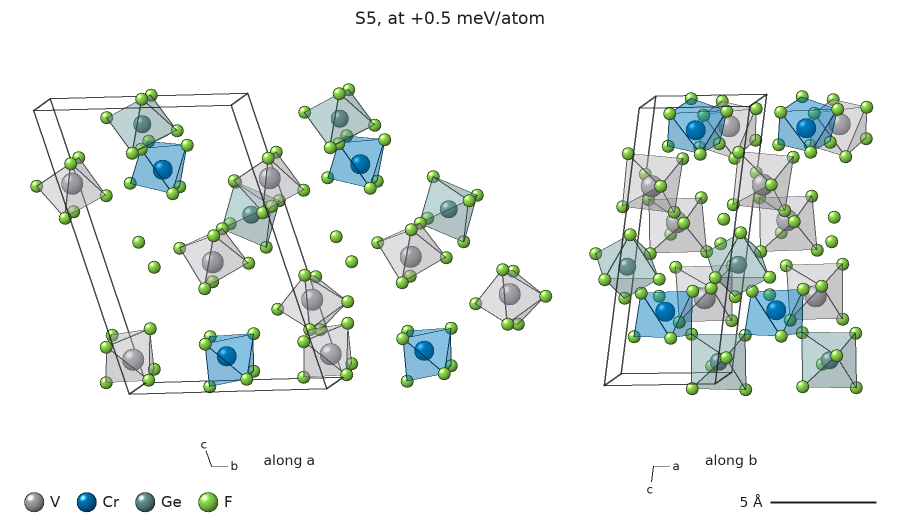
S5, at +0.5 meV/atom, seen along a (left) and along b (right), with its conventional cell outlined. Polyhedra are drawn round V, Cr and Ge.

S6, with 48 atoms in the cell that was calculated:
P1; a 5.338, b 9.466, c 14.186, α 106.7, β 93.6, γ 105.4
V 0.702 0.052 0.109
V 0.395 0.484 0.755
V 0.201 0.997 0.282
V 0.410 0.582 0.432
Cr 0.675 0.034 0.728
Cr 0.468 0.504 0.105
Ge 0.048 0.819 0.580
Ge 0.942 0.518 0.942
F 0.590 0.869 0.027
F 0.229 0.590 0.039
F 0.743 0.594 0.034
F 0.941 0.122 0.047
F 0.471 0.120 0.065
F 0.859 0.346 0.966
F 0.219 0.669 0.541
F 0.500 0.767 0.428
F 0.125 0.517 0.353
F 0.726 0.667 0.538
F 0.880 0.966 0.619
F 0.598 0.514 0.350
F 0.374 0.357 0.997
F 0.486 0.090 0.814
F 0.224 0.431 0.165
F 0.743 0.191 0.689
F 0.560 0.687 0.183
F 0.947 0.089 0.813
F 0.689 0.440 0.159
F 0.054 0.794 0.695
F 0.649 0.438 0.844
F 0.810 0.199 0.221
F 0.443 0.961 0.186
F 0.138 0.438 0.848
F 0.022 0.687 0.915
F 0.944 0.963 0.166
F 0.797 0.318 0.436
F 0.797 0.277 0.523
F 0.040 0.836 0.463
F 0.353 0.436 0.484
F 0.583 0.845 0.717
F 0.367 0.968 0.620
F 0.101 0.798 0.246
F 0.496 0.662 0.844
F 0.964 0.027 0.353
F 0.630 0.514 0.683
F 0.305 0.184 0.276
F 0.293 0.286 0.709
F 0.437 0.023 0.376
F 0.156 0.514 0.687
V has 6 F at 1.68–2.01 Å; Cr has 6 F at 1.68–2.01 Å; Ge has 6 F at 1.70–1.86 Å.
Volume 13.63 Å³/atom. Energy +0.5 meV/atom.
By those neighbours, the V polyhedra share corners with one another and form isolated groups and chains; no two Cr share an anion; no two Ge share an anion. All the bonds between cations and anions together form isolated groups and chains.

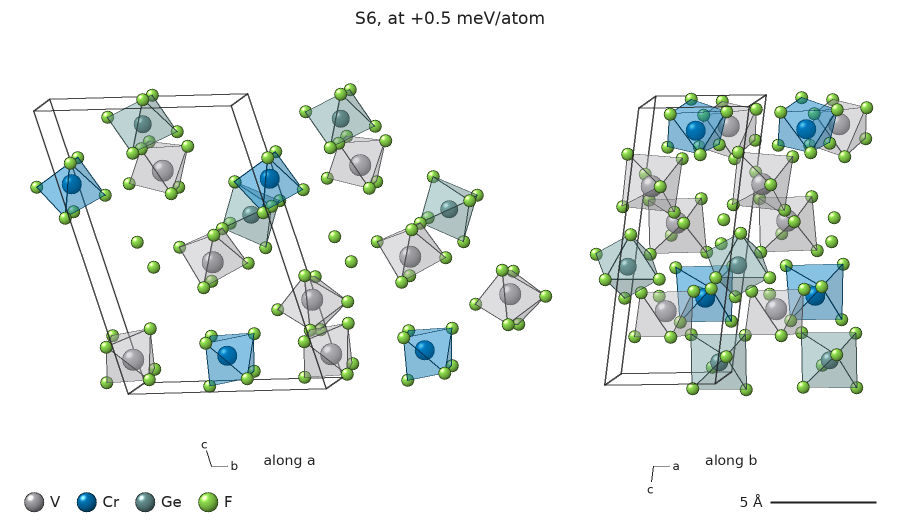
S6, at +0.5 meV/atom, seen along a (left) and along b (right), with its conventional cell outlined. Polyhedra are drawn round V, Cr and Ge.

S7, with 48 atoms in the cell that was calculated:
P1; a 5.337, b 9.495, c 14.190, α 106.8, β 94.0, γ 105.3
V 0.674 0.039 0.725
V 0.700 0.043 0.114
V 0.398 0.490 0.755
V 0.402 0.582 0.429
Cr 0.469 0.491 0.103
Cr 0.210 0.001 0.286
Ge 0.042 0.817 0.575
Ge 0.944 0.513 0.941
F 0.585 0.858 0.034
F 0.227 0.579 0.040
F 0.743 0.583 0.033
F 0.921 0.110 0.045
F 0.456 0.106 0.073
F 0.857 0.336 0.959
F 0.211 0.667 0.538
F 0.491 0.767 0.426
F 0.117 0.517 0.349
F 0.720 0.665 0.536
F 0.871 0.965 0.613
F 0.590 0.514 0.346
F 0.373 0.346 0.994
F 0.479 0.095 0.807
F 0.228 0.416 0.162
F 0.740 0.194 0.682
F 0.564 0.672 0.183
F 0.954 0.094 0.806
F 0.692 0.426 0.156
F 0.053 0.799 0.692
F 0.653 0.439 0.842
F 0.822 0.198 0.222
F 0.467 0.958 0.198
F 0.143 0.439 0.848
F 0.027 0.686 0.920
F 0.955 0.961 0.169
F 0.793 0.323 0.433
F 0.799 0.290 0.524
F 0.028 0.831 0.458
F 0.346 0.436 0.480
F 0.582 0.848 0.716
F 0.363 0.966 0.614
F 0.109 0.806 0.254
F 0.501 0.664 0.847
F 0.980 0.039 0.358
F 0.631 0.522 0.684
F 0.317 0.180 0.275
F 0.294 0.292 0.706
F 0.437 0.032 0.386
F 0.157 0.523 0.689
V has 6 F at 1.68–2.03 Å; Cr has 6 F at 1.68–2.00 Å; Ge has 6 F at 1.70–1.86 Å.
Volume 13.66 Å³/atom. Energy +1.0 meV/atom.
By those neighbours, no two V share an anion; no two Cr share an anion; no two Ge share an anion. All the bonds between cations and anions together form isolated groups and chains.

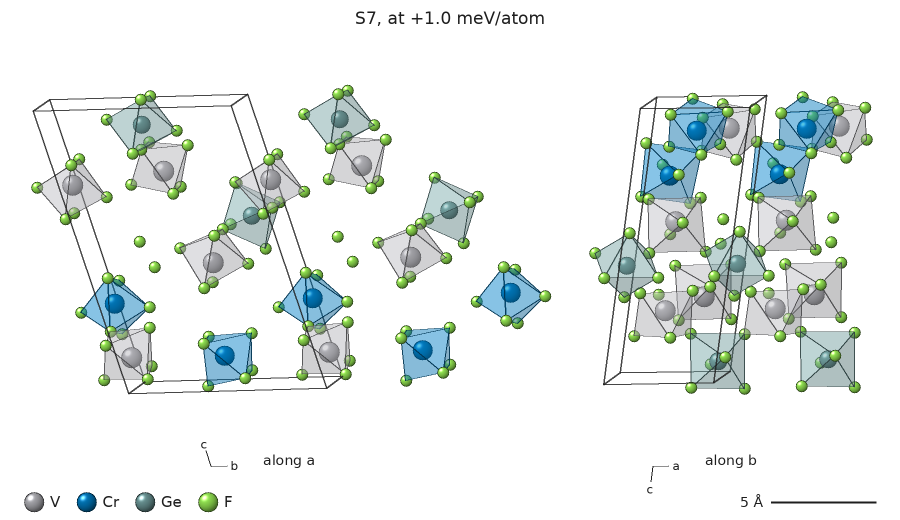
S7, at +1.0 meV/atom, seen along a (left) and along b (right), with its conventional cell outlined. Polyhedra are drawn round V, Cr and Ge.

S8, with 48 atoms in the cell that was calculated:
P1; a 5.332, b 9.458, c 14.201, α 107.3, β 94.2, γ 104.8
V 0.683 0.042 0.729
V 0.468 0.488 0.103
V 0.204 0.994 0.281
V 0.414 0.582 0.429
Cr 0.696 0.037 0.109
Cr 0.397 0.491 0.756
Ge 0.052 0.820 0.577
Ge 0.946 0.519 0.941
F 0.584 0.854 0.031
F 0.235 0.583 0.040
F 0.742 0.587 0.035
F 0.911 0.106 0.038
F 0.459 0.104 0.064
F 0.864 0.343 0.959
F 0.224 0.670 0.537
F 0.501 0.767 0.425
F 0.128 0.516 0.348
F 0.733 0.667 0.535
F 0.879 0.967 0.617
F 0.600 0.513 0.345
F 0.375 0.345 0.990
F 0.487 0.099 0.812
F 0.218 0.413 0.158
F 0.747 0.197 0.687
F 0.559 0.672 0.188
F 0.963 0.097 0.810
F 0.697 0.424 0.153
F 0.064 0.799 0.693
F 0.658 0.446 0.843
F 0.813 0.189 0.216
F 0.455 0.955 0.190
F 0.140 0.446 0.847
F 0.027 0.696 0.926
F 0.962 0.958 0.160
F 0.804 0.318 0.433
F 0.805 0.280 0.522
F 0.040 0.838 0.461
F 0.360 0.437 0.480
F 0.593 0.850 0.719
F 0.372 0.970 0.618
F 0.107 0.796 0.247
F 0.495 0.667 0.844
F 0.960 0.026 0.347
F 0.624 0.522 0.682
F 0.313 0.181 0.276
F 0.299 0.295 0.709
F 0.433 0.024 0.379
F 0.161 0.521 0.685
V has 6 F at 1.68–2.03 Å; Cr has 6 F at 1.68–2.00 Å; Ge has 6 F at 1.70–1.85 Å.
Volume 13.60 Å³/atom. Energy +1.1 meV/atom.
By those neighbours, no two V share an anion; no two Cr share an anion; no two Ge share an anion. All the bonds between cations and anions together form isolated groups and chains.

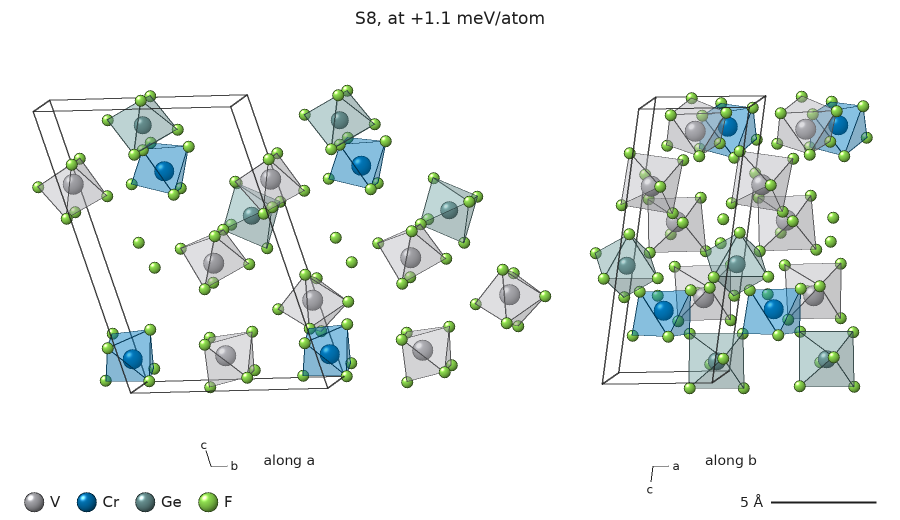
S8, at +1.1 meV/atom, seen along a (left) and along b (right), with its conventional cell outlined. Polyhedra are drawn round V, Cr and Ge.

S9, with 48 atoms in the cell that was calculated:
P1; a 5.329, b 9.304, c 14.090, α 107.0, β 94.7, γ 98.0
V 0.479 0.055 0.113
V 0.463 0.266 0.753
V 0.076 0.288 0.279
V 0.007 0.863 0.427
Cr 0.031 0.688 0.721
Cr 0.613 0.589 0.104
Ge 0.516 0.766 0.574
Ge 0.036 0.414 0.942
F 0.221 0.921 0.057
F 0.821 0.436 0.039
F 0.308 0.433 0.037
F 0.701 0.943 0.076
F 0.497 0.144 0.023
F 0.090 0.607 0.964
F 0.294 0.881 0.534
F 0.962 0.676 0.422
F 0.218 0.853 0.344
F 0.784 0.879 0.538
F 0.737 0.653 0.614
F 0.743 0.854 0.349
F 0.599 0.626 0.994
F 0.291 0.713 0.806
F 0.885 0.714 0.161
F 0.979 0.495 0.680
F 0.604 0.489 0.186
F 0.827 0.710 0.809
F 0.421 0.712 0.159
F 0.568 0.895 0.691
F 0.250 0.394 0.844
F 0.768 0.224 0.184
F 0.252 0.201 0.163
F 0.764 0.401 0.847
F 0.980 0.221 0.918
F 0.481 0.034 0.231
F 0.578 0.138 0.441
F 0.596 0.277 0.517
F 0.462 0.640 0.456
F 0.066 0.057 0.481
F 0.068 0.867 0.714
F 0.250 0.655 0.610
F 0.107 0.446 0.238
F 0.459 0.172 0.841
F 0.367 0.332 0.349
F 0.191 0.164 0.681
F 0.016 0.100 0.281
F 0.477 0.420 0.709
F 0.909 0.358 0.374
F 0.673 0.180 0.684
V has 6 F at 1.68–2.02 Å; Cr has 6 F at 1.68–2.01 Å; Ge has 6 F at 1.70–1.86 Å.
Volume 13.67 Å³/atom. Energy +1.1 meV/atom.
By those neighbours, the V polyhedra share corners with one another and form isolated groups and chains; no two Cr share an anion; no two Ge share an anion. All the bonds between cations and anions together form isolated groups and chains.

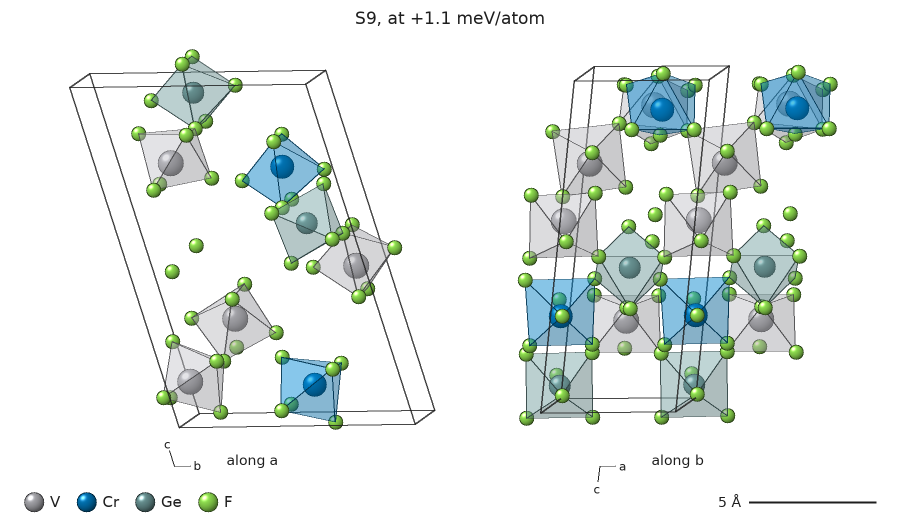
S9, at +1.1 meV/atom, seen along a (left) and along b (right), with its conventional cell outlined. Polyhedra are drawn round V, Cr and Ge.

S10, with 48 atoms in the cell that was calculated:
P1; a 5.330, b 9.187, c 14.279, α 108.7, β 95.3, γ 92.1
V 0.557 0.049 0.106
V 0.471 0.273 0.757
V 0.119 0.276 0.277
V 0.922 0.847 0.431
Cr 0.988 0.698 0.731
Cr 0.574 0.587 0.108
Ge 0.454 0.762 0.580
Ge 0.024 0.420 0.943
F 0.322 0.914 0.045
F 0.809 0.436 0.039
F 0.295 0.432 0.036
F 0.798 0.938 0.066
F 0.557 0.147 0.023
F 0.047 0.616 0.972
F 0.208 0.871 0.537
F 0.910 0.660 0.428
F 0.133 0.831 0.348
F 0.698 0.871 0.540
F 0.699 0.656 0.623
F 0.658 0.834 0.353
F 0.554 0.633 0.003
F 0.244 0.727 0.816
F 0.824 0.713 0.168
F 0.966 0.504 0.693
F 0.588 0.479 0.184
F 0.781 0.727 0.818
F 0.360 0.707 0.166
F 0.488 0.903 0.694
F 0.240 0.407 0.847
F 0.814 0.218 0.184
F 0.299 0.192 0.159
F 0.753 0.412 0.851
F 0.001 0.224 0.912
F 0.561 0.018 0.220
F 0.634 0.299 0.520
F 0.428 0.189 0.501
F 0.418 0.625 0.465
F 0.950 0.044 0.482
F 0.994 0.875 0.720
F 0.212 0.657 0.621
F 0.115 0.439 0.243
F 0.484 0.186 0.846
F 0.408 0.317 0.343
F 0.214 0.172 0.685
F 0.086 0.085 0.273
F 0.465 0.427 0.713
F 0.948 0.342 0.375
F 0.694 0.181 0.689
V has 6 F at 1.68–2.02 Å; Cr has 6 F at 1.68–2.01 Å; Ge has 6 F at 1.71–1.86 Å.
Volume 13.71 Å³/atom. Energy +1.2 meV/atom.
By those neighbours, the V polyhedra share corners with one another and form isolated groups and chains; no two Cr share an anion; no two Ge share an anion. All the bonds between cations and anions together form isolated groups and chains.

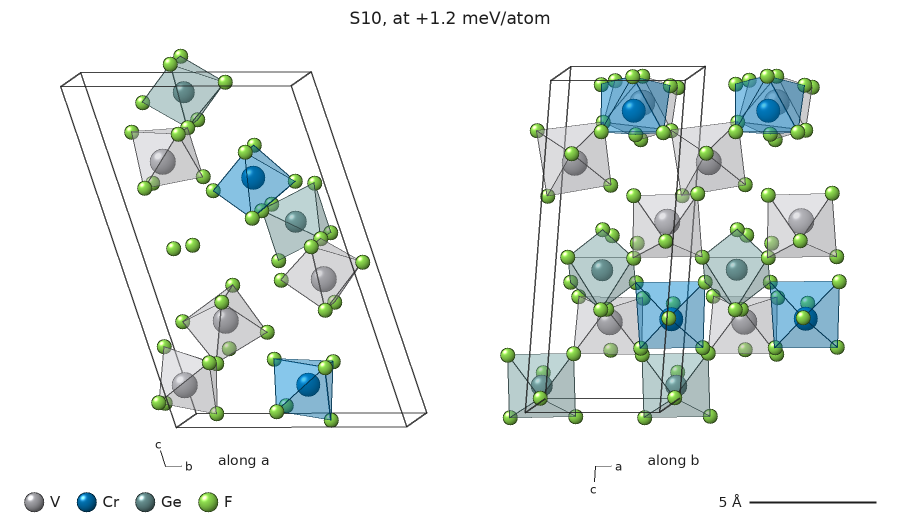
S10, at +1.2 meV/atom, seen along a (left) and along b (right), with its conventional cell outlined. Polyhedra are drawn round V, Cr and Ge.

S11, with 48 atoms in the cell that was calculated:
P1; a 5.345, b 9.468, c 14.161, α 106.5, β 93.4, γ 105.6
V 0.464 0.499 0.107
V 0.703 0.047 0.107
V 0.202 0.995 0.280
V 0.411 0.586 0.433
Cr 0.674 0.033 0.730
Cr 0.395 0.481 0.759
Ge 0.048 0.819 0.582
Ge 0.942 0.516 0.942
F 0.592 0.864 0.024
F 0.234 0.588 0.039
F 0.741 0.592 0.034
F 0.944 0.118 0.045
F 0.475 0.116 0.062
F 0.861 0.347 0.970
F 0.220 0.670 0.542
F 0.504 0.772 0.430
F 0.127 0.524 0.354
F 0.727 0.666 0.539
F 0.879 0.966 0.621
F 0.597 0.519 0.349
F 0.371 0.352 0.997
F 0.485 0.089 0.817
F 0.213 0.429 0.164
F 0.366 0.969 0.624
F 0.558 0.684 0.187
F 0.744 0.190 0.692
F 0.690 0.438 0.159
F 0.051 0.792 0.696
F 0.651 0.436 0.845
F 0.808 0.195 0.218
F 0.440 0.957 0.183
F 0.132 0.435 0.848
F 0.023 0.687 0.916
F 0.941 0.958 0.165
F 0.795 0.320 0.435
F 0.793 0.281 0.524
F 0.044 0.840 0.466
F 0.351 0.438 0.483
F 0.946 0.087 0.815
F 0.581 0.844 0.720
F 0.102 0.797 0.247
F 0.494 0.656 0.845
F 0.969 0.027 0.352
F 0.626 0.512 0.684
F 0.305 0.180 0.272
F 0.295 0.286 0.713
F 0.441 0.024 0.373
F 0.165 0.512 0.686
V has 6 F at 1.69–2.01 Å; Cr has 6 F at 1.68–2.01 Å; Ge has 6 F at 1.70–1.86 Å.
Volume 13.64 Å³/atom. Energy +1.2 meV/atom.
By those neighbours, the V polyhedra share corners with one another and form isolated groups and chains; no two Cr share an anion; no two Ge share an anion. All the bonds between cations and anions together form isolated groups and chains.

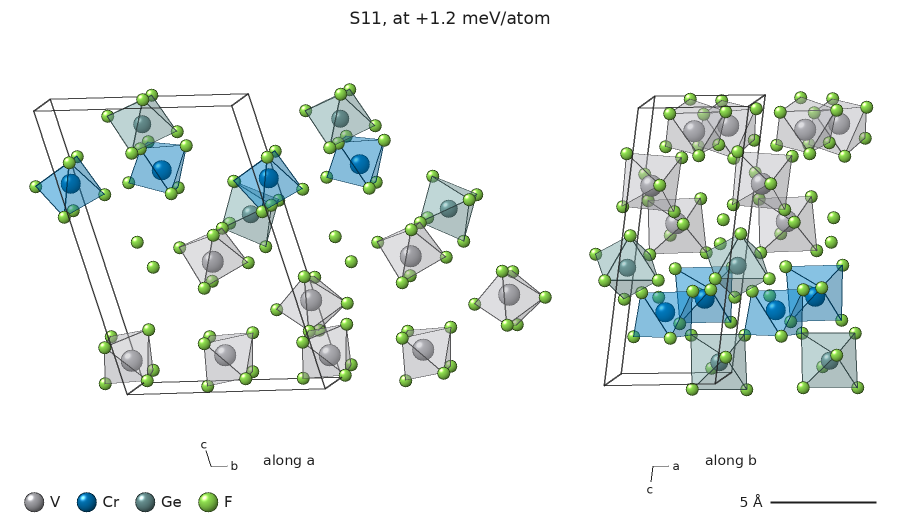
S11, at +1.2 meV/atom, seen along a (left) and along b (right), with its conventional cell outlined. Polyhedra are drawn round V, Cr and Ge.

S12, with 48 atoms in the cell that was calculated:
P1; a 5.342, b 9.226, c 14.160, α 108.2, β 92.3, γ 92.6
V 0.508 0.051 0.109
V 0.497 0.279 0.756
V 0.046 0.286 0.276
V 0.989 0.868 0.433
Cr 0.011 0.701 0.728
Cr 0.559 0.585 0.106
Ge 0.500 0.772 0.580
Ge 0.027 0.422 0.941
F 0.272 0.919 0.055
F 0.794 0.433 0.035
F 0.281 0.434 0.035
F 0.508 0.027 0.225
F 0.745 0.935 0.067
F 0.045 0.616 0.970
F 0.265 0.885 0.538
F 0.978 0.680 0.427
F 0.208 0.859 0.350
F 0.754 0.883 0.543
F 0.734 0.664 0.622
F 0.734 0.859 0.357
F 0.549 0.632 0.000
F 0.258 0.727 0.812
F 0.808 0.706 0.164
F 0.994 0.508 0.687
F 0.555 0.477 0.182
F 0.796 0.725 0.815
F 0.347 0.709 0.165
F 0.517 0.908 0.695
F 0.258 0.412 0.846
F 0.768 0.216 0.177
F 0.514 0.142 0.021
F 0.771 0.414 0.847
F 0.007 0.227 0.910
F 0.259 0.200 0.164
F 0.519 0.135 0.436
F 0.527 0.272 0.517
F 0.481 0.642 0.463
F 0.012 0.063 0.489
F 0.020 0.879 0.720
F 0.248 0.665 0.618
F 0.056 0.442 0.233
F 0.500 0.191 0.845
F 0.312 0.340 0.350
F 0.247 0.179 0.685
F 0.023 0.100 0.280
F 0.498 0.431 0.710
F 0.843 0.355 0.366
F 0.724 0.186 0.686
V has 6 F at 1.68–2.02 Å; Cr has 6 F at 1.68–2.01 Å; Ge has 6 F at 1.71–1.86 Å.
Volume 13.78 Å³/atom. Energy +1.2 meV/atom.
By those neighbours, the V polyhedra share corners with one another and form isolated groups and chains; no two Cr share an anion; no two Ge share an anion. All the bonds between cations and anions together form isolated groups and chains.

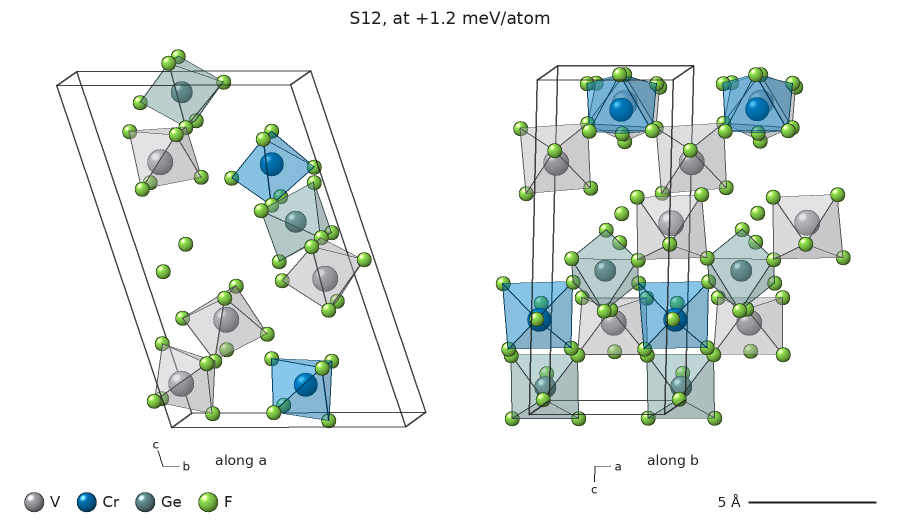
S12, at +1.2 meV/atom, seen along a (left) and along b (right), with its conventional cell outlined. Polyhedra are drawn round V, Cr and Ge.

S13, with 48 atoms in the cell that was calculated:
P1; a 5.334, b 9.478, c 14.212, α 107.0, β 94.2, γ 104.8
V 0.675 0.040 0.727
V 0.462 0.485 0.105
V 0.690 0.038 0.114
V 0.391 0.491 0.756
Cr 0.205 0.999 0.286
Cr 0.409 0.587 0.433
Ge 0.044 0.817 0.577
Ge 0.940 0.516 0.943
F 0.578 0.852 0.035
F 0.227 0.579 0.041
F 0.737 0.583 0.036
F 0.907 0.104 0.044
F 0.444 0.100 0.073
F 0.857 0.339 0.960
F 0.215 0.668 0.540
F 0.496 0.769 0.431
F 0.127 0.521 0.350
F 0.728 0.664 0.536
F 0.871 0.965 0.615
F 0.586 0.516 0.345
F 0.370 0.343 0.992
F 0.481 0.098 0.809
F 0.212 0.410 0.159
F 0.739 0.195 0.684
F 0.554 0.668 0.189
F 0.956 0.096 0.808
F 0.691 0.421 0.154
F 0.057 0.801 0.694
F 0.649 0.444 0.844
F 0.813 0.195 0.221
F 0.462 0.955 0.199
F 0.136 0.444 0.848
F 0.020 0.691 0.925
F 0.949 0.958 0.169
F 0.799 0.326 0.434
F 0.800 0.288 0.523
F 0.032 0.833 0.460
F 0.353 0.440 0.481
F 0.586 0.850 0.719
F 0.364 0.967 0.617
F 0.105 0.805 0.255
F 0.492 0.667 0.846
F 0.976 0.039 0.359
F 0.624 0.522 0.684
F 0.310 0.178 0.274
F 0.291 0.293 0.708
F 0.432 0.032 0.386
F 0.150 0.521 0.688
V has 6 F at 1.68–2.03 Å; Cr has 6 F at 1.68–1.99 Å; Ge has 6 F at 1.70–1.85 Å.
Volume 13.66 Å³/atom. Energy +1.3 meV/atom.
By those neighbours, no two V share an anion; no two Cr share an anion; no two Ge share an anion. All the bonds between cations and anions together form isolated groups and chains.

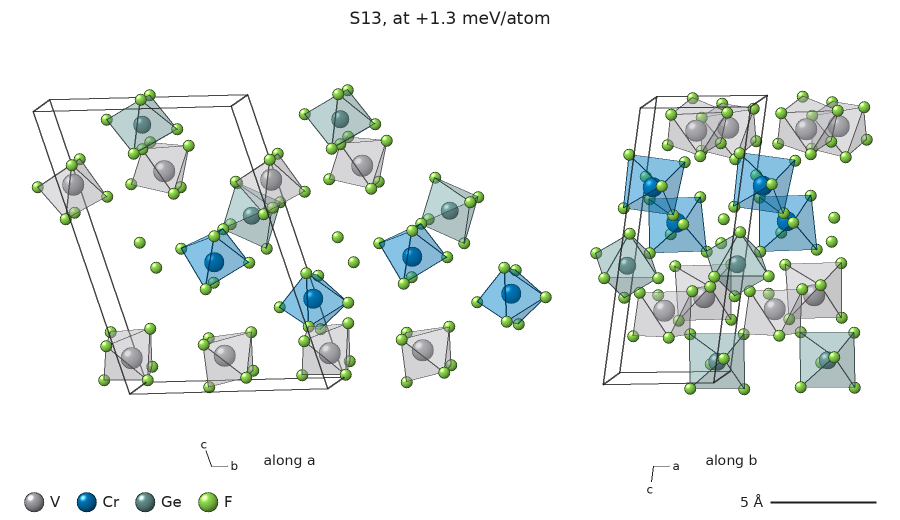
S13, at +1.3 meV/atom, seen along a (left) and along b (right), with its conventional cell outlined. Polyhedra are drawn round V, Cr and Ge.

S14, with 48 atoms in the cell that was calculated:
P1; a 5.343, b 9.236, c 14.090, α 108.0, β 92.6, γ 92.9
V 0.012 0.701 0.734
V 0.507 0.054 0.108
V 0.049 0.287 0.275
V 0.988 0.868 0.434
Cr 0.562 0.588 0.106
Cr 0.493 0.279 0.756
Ge 0.500 0.773 0.581
Ge 0.026 0.419 0.941
F 0.270 0.921 0.053
F 0.794 0.436 0.036
F 0.283 0.437 0.037
F 0.506 0.030 0.225
F 0.743 0.938 0.066
F 0.046 0.614 0.968
F 0.266 0.884 0.538
F 0.975 0.680 0.427
F 0.205 0.859 0.349
F 0.754 0.883 0.544
F 0.736 0.664 0.624
F 0.732 0.859 0.357
F 0.551 0.632 0.998
F 0.266 0.725 0.814
F 0.813 0.709 0.163
F 0.993 0.505 0.690
F 0.558 0.483 0.184
F 0.791 0.722 0.817
F 0.352 0.712 0.164
F 0.520 0.906 0.697
F 0.254 0.407 0.846
F 0.767 0.218 0.176
F 0.513 0.143 0.019
F 0.772 0.409 0.846
F 0.005 0.226 0.915
F 0.258 0.201 0.162
F 0.521 0.138 0.439
F 0.538 0.279 0.516
F 0.478 0.641 0.465
F 0.013 0.062 0.489
F 0.023 0.881 0.725
F 0.245 0.666 0.620
F 0.060 0.443 0.233
F 0.495 0.188 0.842
F 0.319 0.339 0.349
F 0.246 0.178 0.682
F 0.023 0.101 0.278
F 0.496 0.431 0.713
F 0.850 0.355 0.366
F 0.710 0.184 0.682
V has 6 F at 1.68–2.03 Å; Cr has 6 F at 1.68–2.00 Å; Ge has 6 F at 1.71–1.85 Å.
Volume 13.73 Å³/atom. Energy +1.4 meV/atom.
By those neighbours, the V polyhedra share corners with one another and form isolated groups and chains; no two Cr share an anion; no two Ge share an anion. All the bonds between cations and anions together form isolated groups and chains.

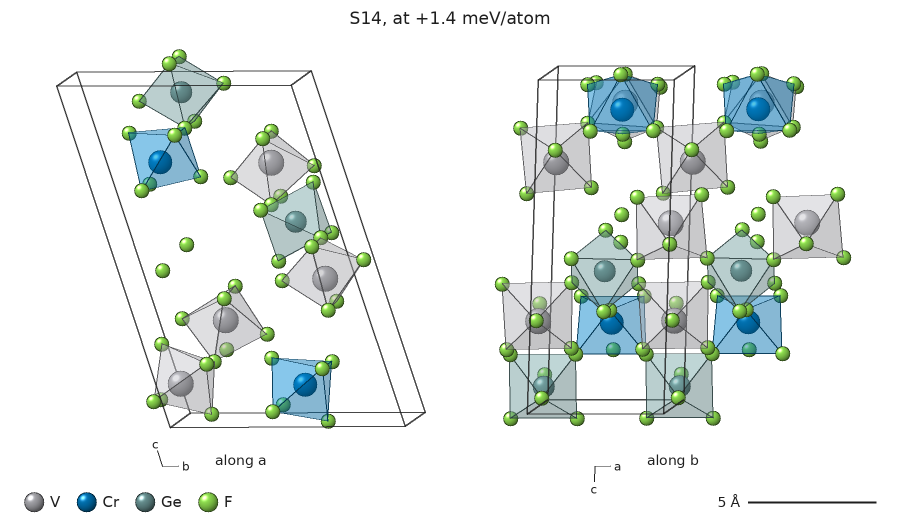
S14, at +1.4 meV/atom, seen along a (left) and along b (right), with its conventional cell outlined. Polyhedra are drawn round V, Cr and Ge.

S15, with 48 atoms in the cell that was calculated:
P1; a 5.341, b 9.469, c 14.170, α 106.4, β 93.5, γ 105.5
V 0.464 0.491 0.107
V 0.703 0.040 0.107
V 0.399 0.480 0.756
V 0.205 0.992 0.282
Cr 0.679 0.033 0.730
Cr 0.420 0.591 0.437
Ge 0.053 0.818 0.582
Ge 0.945 0.514 0.943
F 0.592 0.856 0.027
F 0.235 0.583 0.040
F 0.744 0.586 0.036
F 0.941 0.109 0.044
F 0.473 0.107 0.062
F 0.863 0.341 0.968
F 0.224 0.669 0.543
F 0.512 0.774 0.436
F 0.140 0.527 0.354
F 0.736 0.665 0.540
F 0.883 0.964 0.621
F 0.599 0.522 0.349
F 0.374 0.347 0.996
F 0.491 0.089 0.816
F 0.210 0.419 0.162
F 0.748 0.190 0.691
F 0.556 0.676 0.188
F 0.952 0.087 0.814
F 0.689 0.429 0.159
F 0.057 0.792 0.697
F 0.652 0.436 0.846
F 0.811 0.189 0.217
F 0.444 0.952 0.185
F 0.139 0.436 0.849
F 0.024 0.684 0.918
F 0.946 0.953 0.166
F 0.803 0.322 0.434
F 0.801 0.278 0.521
F 0.049 0.839 0.466
F 0.359 0.441 0.483
F 0.587 0.844 0.720
F 0.372 0.967 0.623
F 0.105 0.795 0.251
F 0.498 0.658 0.843
F 0.972 0.026 0.353
F 0.634 0.509 0.684
F 0.308 0.177 0.272
F 0.297 0.282 0.712
F 0.444 0.023 0.375
F 0.161 0.509 0.687
V has 6 F at 1.68–2.02 Å; Cr has 6 F at 1.68–2.00 Å; Ge has 6 F at 1.70–1.85 Å.
Volume 13.65 Å³/atom. Energy +1.6 meV/atom.

S16, with 48 atoms in the cell that was calculated:
P1; a 5.332, b 9.215, c 14.173, α 71.7, β 83.7, γ 88.4
V 0.574 0.519 0.888
V 0.561 0.050 0.901
V 0.119 0.000 0.726
V 0.920 0.585 0.565
Cr 0.986 0.035 0.267
Cr 0.476 0.479 0.241
Ge 0.452 0.821 0.417
Ge 0.026 0.522 0.057
F 0.326 0.120 0.965
F 0.805 0.601 0.962
F 0.299 0.602 0.964
F 0.802 0.119 0.944
F 0.561 0.869 0.982
F 0.045 0.359 0.023
F 0.203 0.671 0.459
F 0.909 0.767 0.572
F 0.134 0.517 0.647
F 0.694 0.672 0.457
F 0.699 0.968 0.376
F 0.658 0.517 0.645
F 0.552 0.367 0.995
F 0.241 0.091 0.182
F 0.829 0.456 0.830
F 0.967 0.189 0.308
F 0.590 0.705 0.812
F 0.778 0.093 0.181
F 0.353 0.460 0.831
F 0.484 0.795 0.302
F 0.241 0.437 0.152
F 0.815 0.965 0.821
F 0.302 0.964 0.845
F 0.760 0.436 0.150
F 0.007 0.686 0.088
F 0.564 0.199 0.790
F 0.625 0.216 0.481
F 0.420 0.306 0.502
F 0.417 0.841 0.534
F 0.945 0.442 0.511
F 0.991 0.848 0.276
F 0.213 0.967 0.377
F 0.112 0.803 0.760
F 0.491 0.653 0.155
F 0.407 0.024 0.660
F 0.223 0.508 0.316
F 0.091 0.185 0.732
F 0.469 0.286 0.284
F 0.946 0.032 0.628
F 0.688 0.505 0.315
V has 6 F at 1.69–2.01 Å; Cr has 6 F at 1.68–2.01 Å; Ge has 6 F at 1.71–1.86 Å.
Volume 13.69 Å³/atom. Energy +1.7 meV/atom.

S168, with 48 atoms in the cell that was calculated:
P1; a 5.371, b 9.442, c 13.991, α 83.9, β 81.3, γ 73.8
V 0.440 0.884 0.743
V 0.920 0.049 0.585
V 0.140 0.445 0.764
V 0.617 0.120 0.258
Cr 0.955 0.546 0.109
Cr 0.234 0.005 0.095
Ge 0.255 0.530 0.415
Ge 0.554 0.475 0.947
F 0.202 0.152 0.014
F 0.295 0.435 0.038
F 0.779 0.435 0.039
F 0.083 0.907 0.039
F 0.538 0.910 0.048
F 0.455 0.657 0.972
F 0.641 0.156 0.544
F 0.552 0.412 0.416
F 0.275 0.686 0.349
F 0.106 0.167 0.542
F 0.221 0.911 0.637
F 0.061 0.452 0.368
F 0.941 0.656 0.006
F 0.650 0.864 0.825
F 0.118 0.633 0.168
F 0.537 0.706 0.708
F 0.006 0.387 0.179
F 0.179 0.868 0.823
F 0.660 0.632 0.168
F 0.847 0.107 0.702
F 0.813 0.520 0.855
F 0.227 0.909 0.204
F 0.394 0.124 0.162
F 0.327 0.520 0.854
F 0.655 0.295 0.918
F 0.886 0.121 0.150
F 0.700 0.765 0.419
F 0.574 0.709 0.504
F 0.019 0.934 0.492
F 0.130 0.567 0.530
F 0.355 0.075 0.731
F 0.724 0.905 0.639
F 0.530 0.309 0.233
F 0.181 0.298 0.847
F 0.840 0.118 0.333
F 0.957 0.390 0.695
F 0.706 0.930 0.248
F 0.067 0.629 0.726
F 0.365 0.119 0.348
F 0.428 0.390 0.693
V has 6 F at 1.69–2.01 Å; Cr has 6 F at 1.68–2.00 Å; Ge has 4 or 6 F at 1.67–1.86 Å.
Volume 14.00 Å³/atom. Energy +5.2 meV/atom.
By those neighbours, the V polyhedra share corners with one another and form isolated groups and chains; no two Cr share an anion; no two Ge share an anion. All the bonds between cations and anions together form isolated groups and chains.

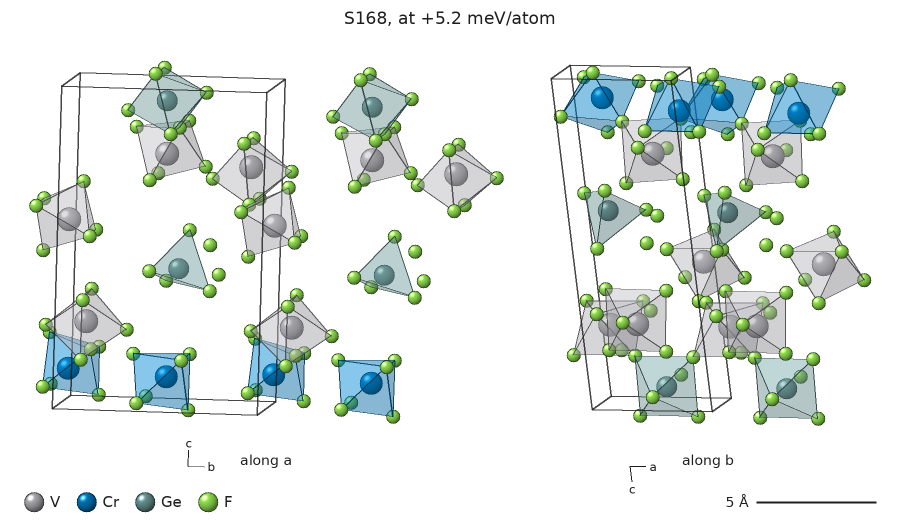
S168, at +5.2 meV/atom, seen along a (left) and along b (right), with its conventional cell outlined. Polyhedra are drawn round V, Cr and Ge.

S335, with 48 atoms in the cell that was calculated:
P1; a 5.377, b 9.528, c 14.112, α 79.6, β 84.0, γ 75.1
V 0.473 0.628 0.466
V 0.645 0.080 0.883
V 0.438 0.307 0.248
V 0.845 0.858 0.551
Cr 0.087 0.292 0.741
Cr 0.971 0.346 0.067
Ge 0.066 0.850 0.204
Ge 0.444 0.678 0.855
F 0.575 0.162 0.984
F 0.180 0.420 0.987
F 0.722 0.422 0.994
F 0.917 0.956 0.921
F 0.443 0.964 0.916
F 0.898 0.479 0.139
F 0.647 0.784 0.468
F 0.908 0.678 0.609
F 0.567 0.915 0.617
F 0.148 0.783 0.468
F 0.294 0.506 0.464
F 0.036 0.918 0.614
F 0.311 0.679 0.968
F 0.003 0.700 0.274
F 0.260 0.812 0.780
F 0.348 0.807 0.140
F 0.466 0.519 0.817
F 0.828 0.921 0.128
F 0.740 0.709 0.849
F 0.474 0.695 0.344
F 0.391 0.475 0.174
F 0.693 0.054 0.763
F 0.347 0.233 0.836
F 0.158 0.350 0.316
F 0.053 0.177 0.034
F 0.842 0.227 0.842
F 0.254 0.108 0.464
F 0.076 0.210 0.515
F 0.437 0.626 0.589
F 0.795 0.006 0.459
F 0.077 0.976 0.272
F 0.764 0.506 0.464
F 0.004 0.445 0.792
F 0.249 0.257 0.154
F 0.849 0.344 0.661
F 0.741 0.255 0.161
F 0.174 0.111 0.730
F 0.627 0.346 0.325
F 0.308 0.345 0.656
F 0.509 0.120 0.286
V has 6 F at 1.69–1.98 Å; Cr has 6 F at 1.69–1.97 Å; Ge has 4 F at 1.67–1.68 Å.
Volume 14.29 Å³/atom. Energy +8.8 meV/atom.
By those neighbours, the V polyhedra share corners with one another and form isolated groups and chains; no two Cr share an anion; no two Ge share an anion. All the bonds between cations and anions together form isolated groups and chains.

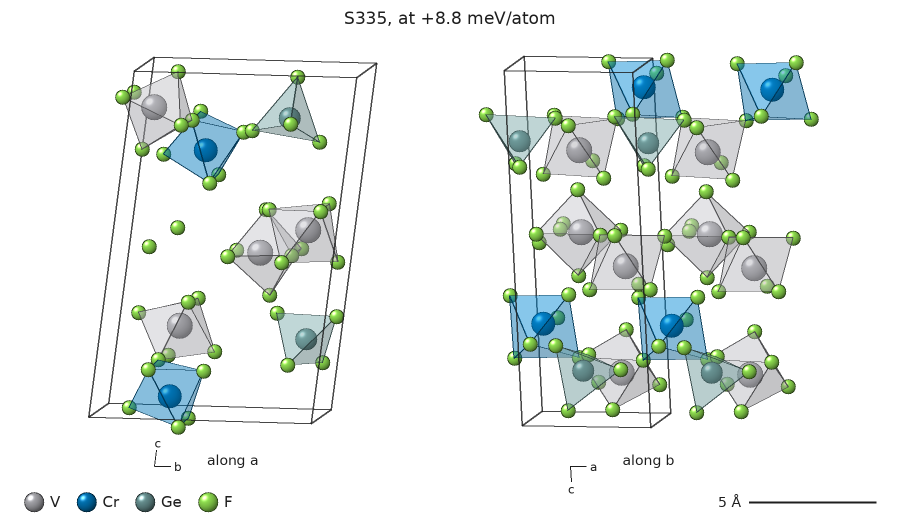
S335, at +8.8 meV/atom, seen along a (left) and along b (right), with its conventional cell outlined. Polyhedra are drawn round V, Cr and Ge.

S339, with 48 atoms in the cell that was calculated:
P1; a 5.249, b 9.332, c 15.434, α 73.5, β 85.9, γ 74.5
V 0.310 0.641 0.846
V 0.574 0.646 0.501
V 0.021 0.226 0.754
V 0.945 0.886 0.567
Cr 0.556 0.068 0.926
Cr 0.852 0.479 0.016
Ge 0.198 0.744 0.220
Ge 0.568 0.204 0.250
F 0.487 0.219 0.971
F 0.146 0.496 0.935
F 0.634 0.516 0.910
F 0.858 0.978 0.975
F 0.402 0.954 0.007
F 0.782 0.674 0.987
F 0.708 0.826 0.501
F 0.999 0.697 0.633
F 0.690 0.962 0.628
F 0.227 0.792 0.491
F 0.436 0.502 0.500
F 0.184 0.927 0.617
F 0.276 0.735 0.930
F 0.121 0.637 0.320
F 0.004 0.735 0.801
F 0.527 0.703 0.206
F 0.370 0.499 0.791
F 0.059 0.714 0.135
F 0.480 0.754 0.773
F 0.570 0.726 0.385
F 0.582 0.464 0.084
F 0.588 0.969 0.848
F 0.214 0.180 0.865
F 0.053 0.442 0.105
F 0.929 0.295 0.008
F 0.720 0.206 0.832
F 0.205 0.299 0.433
F 0.295 0.207 0.520
F 0.534 0.629 0.615
F 0.905 0.043 0.474
F 0.082 0.931 0.218
F 0.893 0.540 0.508
F 0.932 0.413 0.762
F 0.522 0.161 0.155
F 0.832 0.263 0.661
F 0.875 0.224 0.253
F 0.081 0.027 0.778
F 0.355 0.370 0.257
F 0.308 0.237 0.697
F 0.522 0.059 0.338
V has 6 F at 1.69–1.99 Å; Cr has 6 F at 1.68–1.97 Å; Ge has 4 F at 1.67–1.68 Å.
Volume 14.55 Å³/atom. Energy +9.0 meV/atom.
By those neighbours, the V polyhedra share corners with one another and form isolated groups and chains; no two Cr share an anion; no two Ge share an anion. All the bonds between cations and anions together form isolated groups and chains.

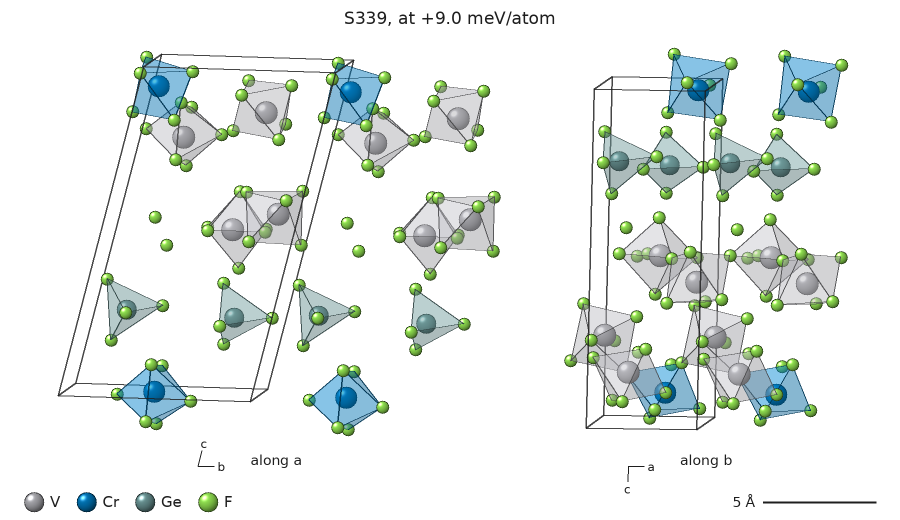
S339, at +9.0 meV/atom, seen along a (left) and along b (right), with its conventional cell outlined. Polyhedra are drawn round V, Cr and Ge.

S488, with 48 atoms in the cell that was calculated:
P1; a 5.028, b 5.213, c 25.202, α 93.2, β 91.3, γ 90.2
V 0.496 0.416 0.651
V 0.802 0.892 0.558
V 0.371 0.686 0.106
V 0.900 0.992 0.375
Cr 0.067 0.208 0.193
Cr 0.578 0.469 0.286
Ge 0.585 0.399 0.916
Ge 0.055 0.871 0.789
F 0.343 0.627 0.694
F 0.997 0.554 0.789
F 0.912 0.463 0.917
F 0.528 0.085 0.922
F 0.412 0.148 0.681
F 0.952 0.086 0.516
F 0.913 0.990 0.735
F 0.894 0.611 0.527
F 0.445 0.564 0.967
F 0.452 0.491 0.858
F 0.242 0.401 0.604
F 0.489 0.904 0.528
F 0.681 0.207 0.597
F 0.049 0.903 0.606
F 0.076 0.045 0.990
F 0.410 0.361 0.485
F 0.609 0.709 0.611
F 0.383 0.933 0.791
F 0.926 0.012 0.844
F 0.809 0.452 0.680
F 0.887 0.424 0.243
F 0.716 0.168 0.318
F 0.980 0.280 0.405
F 0.045 0.811 0.421
F 0.988 0.945 0.227
F 0.510 0.870 0.060
F 0.492 0.732 0.253
F 0.447 0.399 0.075
F 0.584 0.975 0.400
F 0.155 0.977 0.331
F 0.804 0.205 0.149
F 0.050 0.699 0.080
F 0.269 0.007 0.145
F 0.634 0.700 0.150
F 0.492 0.510 0.443
F 0.909 0.204 0.022
F 0.199 0.508 0.163
F 0.790 0.669 0.335
F 0.325 0.471 0.330
F 0.387 0.253 0.237
V has 6 F at 1.69–1.98 Å; Cr has 6 F at 1.69–1.93 Å; Ge has 4 F at 1.67–1.68 Å.
Volume 13.74 Å³/atom. Energy +12.7 meV/atom.
By those neighbours, the V polyhedra share corners with one another and form isolated groups and chains; the Cr polyhedra share corners with one another and form chains; no two Ge share an anion. All the bonds between cations and anions together form isolated groups, chains and sheets.

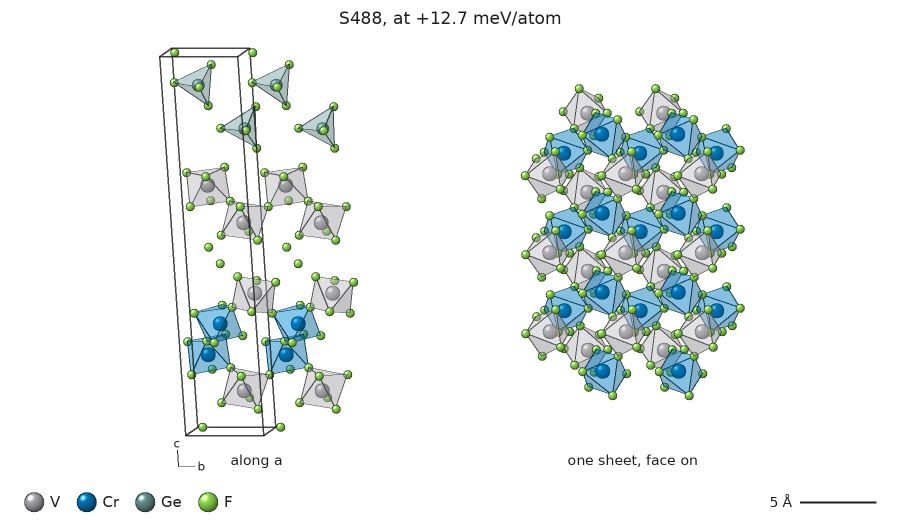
S488, at +12.7 meV/atom, seen along a (left) and as one sheet, face on (right), with its conventional cell outlined. Polyhedra are drawn round V, Cr and Ge.

S639, with 24 atoms in the cell that was calculated:
P1; a 5.018, b 5.196, c 13.433, α 83.4, β 80.7, γ 89.9
V 0.522 0.949 0.826
V 0.869 0.315 0.470
Cr 0.108 0.764 0.639
Ge 0.523 0.804 0.205
F 0.003 0.092 0.577
F 0.207 0.361 0.422
F 0.492 0.481 0.209
F 0.848 0.889 0.200
F 0.401 0.791 0.554
F 0.408 0.635 0.864
F 0.571 0.288 0.554
F 0.770 0.934 0.898
F 0.418 0.940 0.099
F 0.337 0.905 0.308
F 0.262 0.946 0.731
F 0.288 0.091 0.905
F 0.158 0.475 0.706
F 0.640 0.229 0.751
F 0.984 0.558 0.044
F 0.842 0.373 0.003
F 0.763 0.784 0.722
F 0.820 0.054 0.411
F 0.761 0.538 0.383
F 0.934 0.601 0.549
V has 6 F at 1.69–1.97 Å; Cr has 6 F at 1.70–1.92 Å; Ge has 4 F at 1.67–1.68 Å.
Volume 14.30 Å³/atom. Energy +16.1 meV/atom.
By those neighbours, no two V share an anion; no two Cr share an anion; no two Ge share an anion. All the bonds between cations and anions together form isolated groups and sheets.

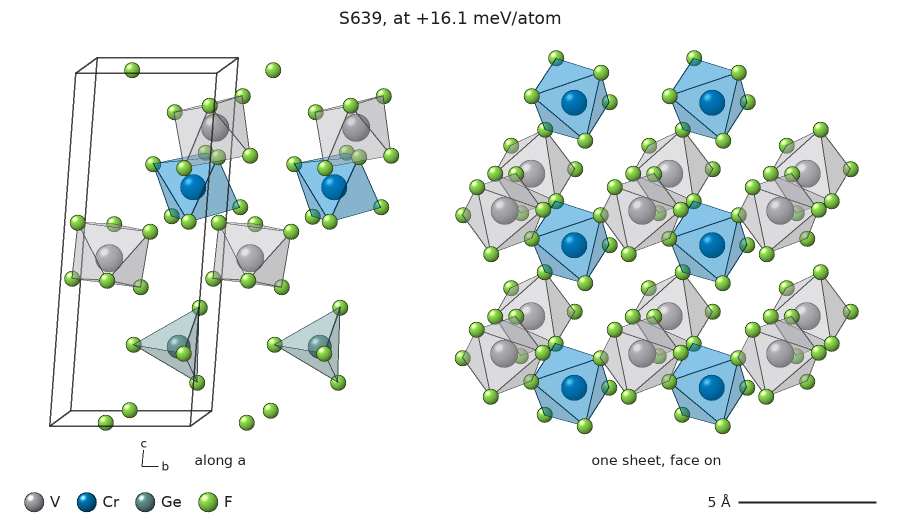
S639, at +16.1 meV/atom, seen along a (left) and as one sheet, face on (right), with its conventional cell outlined. Polyhedra are drawn round V, Cr and Ge.

S659, with 24 atoms in the cell that was calculated:
P1; a 4.968, b 5.213, c 13.174, α 98.0, β 95.4, γ 90.4
V 0.489 0.494 0.828
V 0.210 0.092 0.466
Cr 0.761 0.936 0.656
Ge 0.633 0.607 0.197
F 0.920 0.109 0.559
F 0.085 0.780 0.428
F 0.532 0.512 0.304
F 0.497 0.416 0.092
F 0.817 0.643 0.588
F 0.369 0.718 0.917
F 0.311 0.382 0.538
F 0.417 0.232 0.883
F 0.973 0.594 0.201
F 0.543 0.915 0.190
F 0.049 0.973 0.739
F 0.823 0.528 0.880
F 0.586 0.779 0.753
F 0.209 0.472 0.741
F 0.026 0.973 0.067
F 0.941 0.107 0.985
F 0.644 0.265 0.717
F 0.006 0.223 0.377
F 0.485 0.056 0.399
F 0.417 0.940 0.576
V has 6 F at 1.69–1.97 Å; Cr has 6 F at 1.70–1.92 Å; Ge has 4 F at 1.67–1.68 Å.
Volume 14.01 Å³/atom. Energy +16.4 meV/atom.
By those neighbours, no two V share an anion; no two Cr share an anion; no two Ge share an anion. All the bonds between cations and anions together form isolated groups and sheets.

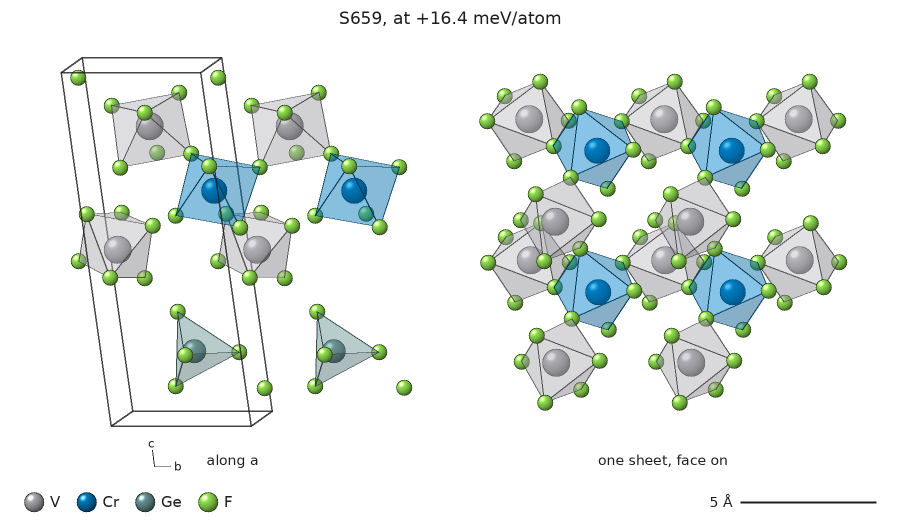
S659, at +16.4 meV/atom, seen along a (left) and as one sheet, face on (right), with its conventional cell outlined. Polyhedra are drawn round V, Cr and Ge.

The lowest state's formation energy from the elements is -2.324 eV per atom. It lies at +0.2 meV/atom against the lowest mixture of the competing phases that were tried. At 0 K in this potential, V2CrGeF20 is unstable against decomposition into CrF5, VF5, GeF4 and F2. In this potential, at 100 K V2CrGeF20 is within 5 meV/atom of CrF5, GeF4, VF5 and F2 gas, which is taken as too close to call; at 200 K it is unstable, and would split into CrF5, GeF4, VF5 and F2 gas; at 300 K it is unstable, and would split into CrF4, VF5, F2 gas and GeF4 gas; at 450 K it is unstable, and would split into CrF5 gas, F2 gas, GeF4 gas and VF5 gas; at 600, 750 and 900 K it is unstable, and would split into CrF4 gas, F2 gas, GeF4 gas and VF5 gas.
